# Inelastic neutron scattering: GdTc4Pt12, polymorph F1

GdTc4Pt12 is treated as an alloy, with no charges.

The phonons here are calculated in the learned interatomic potential that was used for the structure search.

A neutron that creates a phonon loses that phonon's energy, so the scattering at each momentum transfer Q maps the spectrum. For one mode of angular frequency ω and eigenvector e, the strength is |Σ b·exp(−Q·U·Q/2)·(Q·e)/√m|²·(n + 1)·ħ/(2ω). Σ runs over the primitive cell's N atoms, b is the natural element's coherent scattering length in pymatgen's table, U the atom's mean square displacement, m its mass and n the mode's occupation. The dynamical matrix is taken at Q with the atoms' positions in its phases, so e already holds the phase factor through which the atoms interfere. S(Q, E) is the sum of the strengths in an energy bin, averaged over the directions of Q, and divided by N and by the bin's width. Modes under 0.1 THz are left out.

Polymorph F1 is an ensemble of orderings. This covers ordering F1-1 (Cm, 34 atoms) and ordering F1-45 (Cm, 34 atoms), which stand for 67% and 30% of its weight at 300 K, each for itself and for any uncalculated orderings that are assigned to it.

## Ordering F1-1

The phonons are the learned potential's, from a supercell of 2686 atoms. In each of 40 shells of Q, 0.25 1/Å thick, 100 vectors were drawn at random. The table gives S(Q, E) in thousandths of fm² per meV and atom, averaged over ranges of Q in 1/Å. Empty rows are skipped. Below the optical modes the scattering comes from few of the vectors, and is the least sure. Warming fills the low modes, but its thermal factor also weakens every one-phonon line, so the warm spectrum can lie under the cold one at high energies.

| Energy (meV) | 20 K, Q 0 to 2 | 20 K, Q 2 to 4 | 20 K, Q 4 to 6 | 20 K, Q 6 to 8 | 20 K, Q 8 to 10 | 300 K, Q 2 to 10 |
| --- | --- | --- | --- | --- | --- | --- |
| 0.0 to 0.8 | 0.0 | 0.0 | 0.8 | 0.5 | 0.0 | 3.7 |
| 0.8 to 1.6 | 0.0 | 0.1 | 3.4 | 17.6 | 4.6 | 60.1 |
| 1.6 to 2.4 | 0.0 | 0.1 | 2.2 | 28.9 | 11.9 | 79.1 |
| 2.4 to 3.2 | 0.1 | 4.9 | 3.4 | 35.6 | 28.3 | 118.5 |
| 3.2 to 4.0 | 0.1 | 6.3 | 18.9 | 32.8 | 36.8 | 135.4 |
| 4.0 to 4.8 | 0.1 | 8.3 | 20.2 | 35.8 | 54.4 | 147.9 |
| 4.8 to 5.6 | 0.2 | 17.8 | 32.1 | 70.1 | 100.2 | 239.9 |
| 5.6 to 6.4 | 0.3 | 12.2 | 44.1 | 65.9 | 86.1 | 202.9 |
| 6.4 to 7.2 | 0.8 | 24.0 | 61.9 | 114.2 | 179.7 | 323.8 |
| 7.2 to 8.0 | 0.6 | 20.9 | 72.2 | 100.8 | 181.8 | 295.0 |
| 8.0 to 8.8 | 0.7 | 27.4 | 81.1 | 122.3 | 209.8 | 321.4 |
| 8.8 to 9.6 | 0.7 | 28.1 | 71.5 | 125.3 | 199.1 | 291.5 |
| 9.6 to 10.4 | 1.0 | 37.9 | 104.7 | 193.1 | 275.0 | 394.6 |
| 10.4 to 11.2 | 1.1 | 41.4 | 114.9 | 205.3 | 319.9 | 416.0 |
| 11.2 to 12.0 | 1.6 | 50.3 | 127.9 | 250.0 | 400.5 | 476.6 |
| 12.0 to 12.8 | 1.8 | 49.2 | 130.9 | 256.2 | 408.7 | 464.4 |
| 12.8 to 13.6 | 2.3 | 47.7 | 129.6 | 247.7 | 391.7 | 428.8 |
| 13.6 to 14.4 | 2.9 | 42.6 | 118.0 | 223.6 | 349.8 | 370.5 |
| 14.4 to 15.2 | 2.7 | 33.6 | 86.9 | 175.8 | 272.9 | 276.0 |
| 15.2 to 16.0 | 3.3 | 30.4 | 82.4 | 162.9 | 253.4 | 247.1 |
| 16.0 to 16.8 | 3.7 | 26.5 | 77.3 | 149.7 | 241.6 | 223.3 |
| 16.8 to 17.6 | 3.8 | 26.6 | 72.0 | 141.3 | 220.9 | 201.5 |
| 17.6 to 18.4 | 4.5 | 27.0 | 71.0 | 131.7 | 214.2 | 188.2 |
| 18.4 to 19.2 | 4.9 | 26.0 | 68.4 | 132.8 | 209.4 | 180.0 |
| 19.2 to 20.0 | 5.0 | 26.4 | 62.5 | 124.9 | 200.7 | 166.2 |
| 20.0 to 20.8 | 5.1 | 22.2 | 55.2 | 109.2 | 180.4 | 143.6 |
| 20.8 to 21.6 | 6.3 | 24.6 | 63.5 | 123.5 | 195.0 | 154.8 |
| 21.6 to 22.4 | 6.2 | 21.6 | 60.9 | 108.7 | 181.6 | 138.4 |
| 22.4 to 23.2 | 5.1 | 18.7 | 47.4 | 93.3 | 155.2 | 115.1 |
| 23.2 to 24.0 | 1.1 | 4.7 | 12.3 | 21.6 | 39.1 | 28.2 |
| 24.0 to 24.8 | 3.5 | 13.5 | 37.5 | 71.8 | 118.8 | 86.0 |
| 24.8 to 25.6 | 1.6 | 5.9 | 16.5 | 32.6 | 54.0 | 38.2 |
| 25.6 to 26.4 | 2.9 | 9.3 | 25.8 | 49.1 | 84.7 | 58.1 |
| 26.4 to 27.2 | 2.9 | 9.7 | 25.8 | 52.2 | 91.5 | 60.7 |
| 27.2 to 28.0 | 1.1 | 4.1 | 10.5 | 20.7 | 33.9 | 23.0 |
| 28.0 to 28.8 | 1.0 | 4.0 | 9.9 | 22.8 | 35.4 | 23.7 |
| 28.8 to 29.6 | 1.0 | 2.7 | 8.1 | 16.5 | 27.7 | 17.8 |
| 29.6 to 30.4 | 1.8 | 5.0 | 14.2 | 28.2 | 47.4 | 30.4 |
| 30.4 to 31.2 | 0.4 | 1.7 | 4.7 | 8.2 | 13.0 | 8.8 |

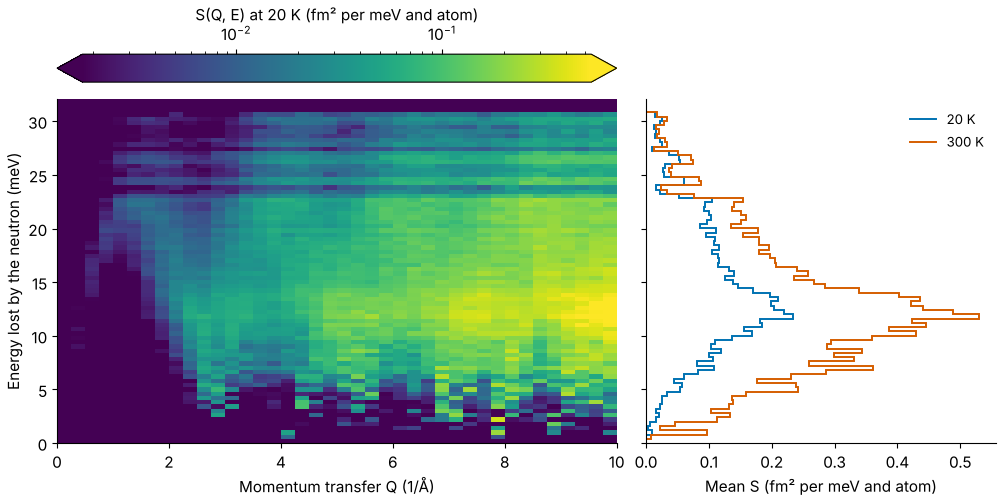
The coherent one-phonon scattering by a powder of ordering F1-1 at 20 K (left, on a logarithmic scale), and its mean over Q from 2 to 10 1/Å at two temperatures (right). The speckle comes from sampling 100 vectors in each shell of Q.

These are the peaks of the mean spectrum at 20 K. A peak is a bin, 0.40 meV wide, that stands over three combined standard errors above the dip between it and any higher one. The search starts after the first bin that lies wholly above 0.1 THz, and at most the ten highest are listed.

| Energy (meV) | THz | S (fm² per meV and atom) | Standard error of S over ten batches of directions |
| --- | --- | --- | --- |
| 7.0 | 1.69 | 0.1080 | ±0.0071 |
| 11.8 | 2.86 | 0.2331 | ±0.0048 |
| 15.8 | 3.83 | 0.1396 | ±0.0021 |
| 18.2 | 4.41 | 0.1164 | ±0.0016 |
| 19.8 | 4.79 | 0.1112 | ±0.0022 |
| 21.0 | 5.08 | 0.1039 | ±0.0014 |
| 22.6 | 5.47 | 0.1049 | ±0.0030 |
| 24.2 | 5.86 | 0.0610 | ±0.0013 |
| 26.2 | 6.34 | 0.0546 | ±0.0008 |
| 30.2 | 7.31 | 0.0258 | ±0.0008 |

## Ordering F1-45

The phonons are the learned potential's, from a supercell of 2686 atoms. In each of 40 shells of Q, 0.25 1/Å thick, 100 vectors were drawn at random. The table gives S(Q, E) in thousandths of fm² per meV and atom, averaged over ranges of Q in 1/Å. Empty rows are skipped. Below the optical modes the scattering comes from few of the vectors, and is the least sure. Warming fills the low modes, but its thermal factor also weakens every one-phonon line, so the warm spectrum can lie under the cold one at high energies.

| Energy (meV) | 20 K, Q 0 to 2 | 20 K, Q 2 to 4 | 20 K, Q 4 to 6 | 20 K, Q 6 to 8 | 20 K, Q 8 to 10 | 300 K, Q 2 to 10 |
| --- | --- | --- | --- | --- | --- | --- |
| 0.0 to 0.7 | 0.0 | 0.0 | 3.0 | 1.3 | 0.1 | 13.2 |
| 0.7 to 1.5 | 0.0 | 0.1 | 3.8 | 22.3 | 7.8 | 80.8 |
| 1.5 to 2.2 | 0.1 | 0.2 | 1.2 | 37.0 | 13.1 | 99.3 |
| 2.2 to 2.9 | 0.1 | 4.2 | 4.0 | 27.7 | 27.4 | 106.7 |
| 2.9 to 3.7 | 0.1 | 5.4 | 17.4 | 39.3 | 21.9 | 126.4 |
| 3.7 to 4.4 | 0.1 | 6.9 | 11.9 | 24.1 | 53.4 | 125.4 |
| 4.4 to 5.1 | 0.1 | 11.0 | 26.6 | 59.4 | 66.2 | 189.9 |
| 5.1 to 5.9 | 0.2 | 14.5 | 30.9 | 56.1 | 105.4 | 214.9 |
| 5.9 to 6.6 | 0.4 | 14.6 | 52.1 | 75.1 | 80.8 | 211.5 |
| 6.6 to 7.3 | 0.8 | 27.3 | 64.9 | 125.8 | 198.2 | 348.8 |
| 7.3 to 8.1 | 0.6 | 22.1 | 77.1 | 103.1 | 185.0 | 301.2 |
| 8.1 to 8.8 | 0.8 | 29.0 | 85.5 | 128.7 | 224.9 | 340.5 |
| 8.8 to 9.5 | 0.6 | 28.0 | 73.4 | 128.8 | 201.9 | 298.1 |
| 9.5 to 10.3 | 1.0 | 35.6 | 99.0 | 182.4 | 272.8 | 383.2 |
| 10.3 to 11.0 | 1.1 | 42.9 | 114.0 | 209.1 | 314.0 | 421.4 |
| 11.0 to 11.7 | 1.4 | 46.6 | 120.0 | 235.7 | 389.8 | 462.2 |
| 11.7 to 12.5 | 1.8 | 51.9 | 139.9 | 265.7 | 430.7 | 495.4 |
| 12.5 to 13.2 | 2.2 | 50.5 | 134.7 | 272.4 | 402.2 | 460.0 |
| 13.2 to 13.9 | 2.6 | 47.8 | 129.3 | 236.8 | 379.3 | 408.6 |
| 13.9 to 14.7 | 2.9 | 40.8 | 113.3 | 220.4 | 342.5 | 355.8 |
| 14.7 to 15.4 | 2.9 | 33.1 | 93.1 | 177.0 | 282.0 | 280.6 |
| 15.4 to 16.2 | 3.2 | 28.2 | 78.9 | 158.8 | 233.0 | 231.3 |
| 16.2 to 16.9 | 3.7 | 27.3 | 71.8 | 140.9 | 232.4 | 211.8 |
| 16.9 to 17.6 | 3.8 | 26.6 | 69.8 | 142.0 | 224.6 | 201.7 |
| 17.6 to 18.4 | 4.9 | 31.1 | 80.8 | 152.5 | 244.5 | 215.6 |
| 18.4 to 19.1 | 4.9 | 26.3 | 69.0 | 128.6 | 202.7 | 176.0 |
| 19.1 to 19.8 | 5.6 | 27.7 | 69.3 | 133.7 | 221.5 | 182.0 |
| 19.8 to 20.6 | 5.7 | 22.6 | 58.1 | 120.9 | 194.6 | 155.2 |
| 20.6 to 21.3 | 6.3 | 24.3 | 62.8 | 118.5 | 200.5 | 155.3 |
| 21.3 to 22.0 | 6.6 | 23.6 | 62.4 | 119.0 | 193.7 | 149.2 |
| 22.0 to 22.8 | 5.8 | 21.1 | 57.1 | 106.8 | 175.0 | 131.8 |
| 22.8 to 23.5 | 3.5 | 12.9 | 34.8 | 66.0 | 109.7 | 81.4 |
| 23.5 to 24.2 | 3.0 | 11.2 | 31.0 | 57.7 | 97.8 | 70.8 |
| 24.2 to 25.0 | 2.7 | 9.2 | 25.6 | 51.9 | 89.7 | 62.3 |
| 25.0 to 25.7 | 3.1 | 10.8 | 29.8 | 57.6 | 97.5 | 67.7 |
| 25.7 to 26.4 | 3.0 | 9.6 | 24.1 | 51.4 | 80.0 | 56.3 |
| 26.4 to 27.2 | 2.7 | 8.3 | 19.7 | 41.3 | 72.5 | 47.7 |
| 27.2 to 27.9 | 2.3 | 6.9 | 19.2 | 35.8 | 60.4 | 40.7 |
| 27.9 to 28.6 | 0.4 | 1.5 | 4.7 | 6.9 | 14.0 | 8.9 |

These are the peaks of the mean spectrum at 20 K. A peak is a bin, 0.37 meV wide, that stands over three combined standard errors above the dip between it and any higher one. The search starts after the first bin that lies wholly above 0.1 THz, and at most the ten highest are listed.

| Energy (meV) | THz | S (fm² per meV and atom) | Standard error of S over ten batches of directions |
| --- | --- | --- | --- |
| 12.3 | 2.97 | 0.2286 | ±0.0070 |
| 18.2 | 4.39 | 0.1315 | ±0.0028 |
| 19.3 | 4.66 | 0.1181 | ±0.0018 |
| 21.5 | 5.19 | 0.1034 | ±0.0021 |
| 24.4 | 5.90 | 0.0566 | ±0.0015 |
| 25.5 | 6.17 | 0.0515 | ±0.0010 |
| 26.2 | 6.35 | 0.0631 | ±0.0012 |
| 27.7 | 6.70 | 0.0318 | ±0.0011 |

## Limits

The bars cover the sampling alone. Incoherent scattering, absorption, scattering by several phonons and the modes' widths are left out, as is which Q and E an instrument can reach. Neutrons are strongly absorbed by natural Gd, and that absorption is left out. The potential has no spins, and magnetic scattering is left out. The scattering length of Gd is complex and depends on energy, and one real number is used for it.
